# Powder patterns and thermal motion: Sc5Sb2H21, polymorph S11

DFT here is VASP in r²SCAN+rVV10.

The nominal charges in Sc5Sb2H21 are Sc +3, Sb +3 and H -1.

The phonons here are calculated in the learned interatomic potential that was used for the structure search.

A powder pattern is how a laboratory would recognise the phase. The lines' places follow from the cell by Bragg's law, λ = 2d sin θ, and their strengths from the structure factor F = Σ f·exp(−2π² g·U·g)·exp(2πi g·r), summed over the atoms. Here g is the reciprocal vector of length 1/d, r an atom's place, U its tensor of mean square displacements, and f its scattering strength. For X-rays f starts at the atomic number and falls with sin θ/λ, and for neutrons it's a fixed length, which doesn't grow with the atomic number. Both come from standard tables for neutral, natural atoms. The wavelength is set to λ = 1.5406 Å (copper Kα₁) throughout.

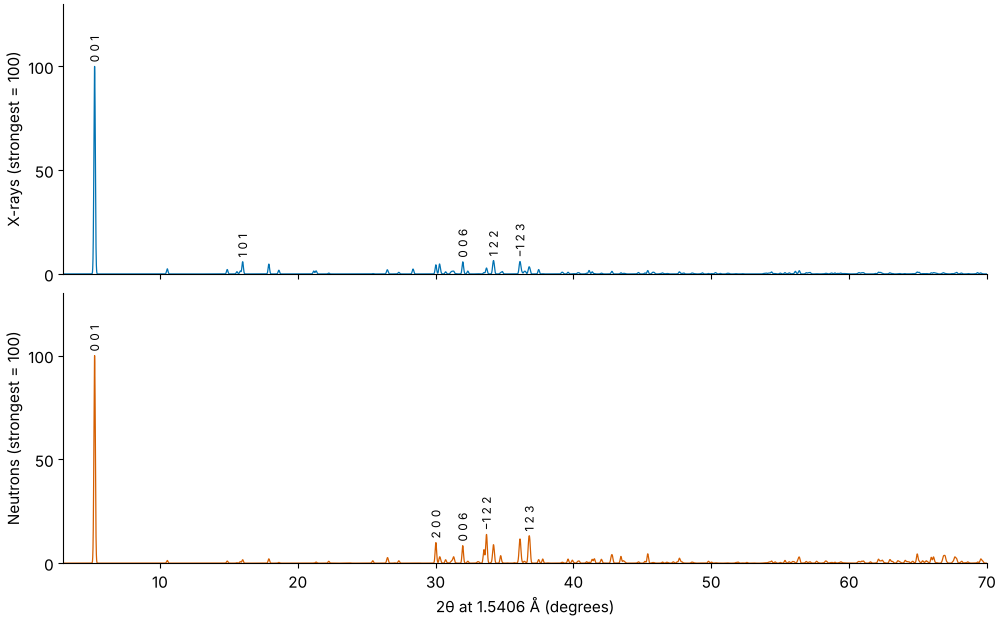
The calculated powder pattern of S11, for X-rays (top) and neutrons (bottom). Lines are given a full width of 0.12°, and some strong peaks are labelled, in the conventional cell of S11, by the reflection that adds the most at their top.

## Polymorph S11

DFT's static cell, in P1, has a = 5.952, b = 6.551 and c = 16.880 Å, with α = 95.7°, β = 92.4° and γ = 90.0°. No thermal expansion could be calculated for it, so that cell is used, and a warm sample's lines would shift.

Its harmonic phonons in the learned potential aren't all real as interpolated, so no thermal factors are applied, and the lines at high angles are too strong.

### The strongest X-ray line, worked through

For 0 0 1, d = 16.7818 Å, so 2θ = 5.26° and sin θ/λ = 0.0298 per Å. Each element's sum is over its atoms in the calculated cell of 56, and holds their phases.

| Element | f (electrons) | Sum, real part | Imaginary part |
| --- | --- | --- | --- |
| H | 0.99 | −3.787 | −4.688 |
| Sc | 20.67 | −4.074 | 4.614 |
| Sb | 50.60 | 0.632 | 2.168 |

Adding f times each sum gives |F| = 208.1 electrons. The line's strength is |F|² times the number of equivalent reflections, 2, times the Lorentz and polarisation factor (1 + cos²2θ)/(sin²θ·cos θ) = 946.3. Neutrons have the same form without the factor 1 + cos²2θ.

### Lines

From 2θ = 3.1° to 70°, 61 distinct reflections reach 1% of the strongest for X-rays or for neutrons. Reflections that overlap are listed apart.

| h k l | d (Å) | 2θ (°) | Equivalents | X-ray F (electrons) | X-ray strength (strongest = 100) | Neutron F (fm) | Neutron strength (strongest = 100) |
| --- | --- | --- | --- | --- | --- | --- | --- |
| 0 0 1 | 16.7818 | 5.26 | 2 | 208.1 | 100.0 | 92.2 | 100.0 |
| 0 0 2 | 8.3909 | 10.53 | 2 | 65.8 | 2.5 | 20.8 | 1.3 |
| 1 0 0 | 5.9467 | 14.89 | 2 | 86.7 | 2.1 | 26.1 | 1.0 |
| 1 0 −1 | 5.6802 | 15.59 | 2 | 64.9 | 1.1 | 12.3 | 0.2 |
| 0 0 3 | 5.5939 | 15.83 | 2 | 74.4 | 1.4 | 23.4 | 0.7 |
| 1 0 1 | 5.5330 | 16.01 | 2 | 155.3 | 5.9 | 35.8 | 1.7 |
| 1 0 −2 | 4.9501 | 17.90 | 2 | 156.5 | 4.8 | 44.7 | 2.1 |
| 1 0 2 | 4.7591 | 18.63 | 2 | 100.0 | 1.8 | 18.9 | 0.3 |
| 0 0 4 | 4.1954 | 21.16 | 2 | 100.9 | 1.4 | 11.8 | 0.1 |
| 1 0 −3 | 4.1620 | 21.33 | 2 | 104.9 | 1.5 | 26.4 | 0.5 |
| 1 0 −4 | 3.4975 | 25.45 | 2 | 44.1 | 0.2 | 46.8 | 1.1 |
| 1 0 4 | 3.3627 | 26.48 | 2 | 129.6 | 1.4 | 49.9 | 1.2 |
| 0 0 5 | 3.3564 | 26.54 | 2 | 97.3 | 0.8 | 61.1 | 1.8 |
| 0 2 −2 | 3.1458 | 28.35 | 2 | 129.5 | 1.2 | 2.9 | 0.0 |
| 0 2 1 | 3.1416 | 28.39 | 2 | 131.6 | 1.3 | 9.8 | 0.0 |
| 1 0 −5 | 2.9765 | 30.00 | 2 | 114.5 | 0.9 | 65.2 | 1.6 |
| 2 0 0 | 2.9734 | 30.03 | 2 | 235.9 | 3.7 | 149.3 | 8.5 |
| 2 0 −1 | 2.9490 | 30.28 | 2 | 246.2 | 3.9 | 57.8 | 1.3 |
| 0 2 −3 | 2.9467 | 30.31 | 2 | 107.9 | 0.8 | 63.4 | 1.5 |
| 2 0 1 | 2.9070 | 30.73 | 2 | 128.2 | 1.0 | 67.0 | 1.6 |
| 1 −2 1 | 2.8549 | 31.31 | 2 | 103.1 | 0.6 | 68.5 | 1.7 |
| 1 2 0 | 2.8529 | 31.33 | 2 | 103.6 | 0.6 | 62.5 | 1.4 |
| 0 0 6 | 2.7970 | 31.97 | 2 | 295.3 | 5.0 | 154.6 | 8.1 |
| 2 0 2 | 2.7665 | 32.33 | 2 | 136.5 | 1.0 | 29.0 | 0.3 |
| 2 0 −3 | 2.6721 | 33.51 | 2 | 110.9 | 0.6 | 142.6 | 6.3 |
| 1 2 −3 | 2.6594 | 33.67 | 2 | 170.2 | 1.5 | 155.5 | 7.5 |
| −1 2 2 | 2.6559 | 33.72 | 2 | 179.6 | 1.7 | 159.1 | 7.8 |
| 1 −2 3 | 2.6217 | 34.17 | 2 | 279.4 | 3.9 | 135.6 | 5.5 |
| 1 2 2 | 2.6169 | 34.24 | 2 | 284.8 | 4.0 | 134.1 | 5.4 |
| 2 0 3 | 2.5813 | 34.73 | 2 | 118.5 | 0.7 | 109.0 | 3.5 |
| 1 0 −6 | 2.5726 | 34.85 | 2 | 153.4 | 1.1 | 26.3 | 0.2 |
| 1 2 −4 | 2.4863 | 36.10 | 2 | 286.9 | 3.6 | 158.3 | 6.8 |
| −1 2 3 | 2.4821 | 36.16 | 2 | 285.5 | 3.6 | 163.5 | 7.2 |
| 0 2 4 | 2.4580 | 36.53 | 2 | 153.1 | 1.0 | 37.9 | 0.4 |
| 1 −2 4 | 2.4431 | 36.76 | 2 | 240.8 | 2.5 | 184.1 | 8.9 |
| 1 2 3 | 2.4379 | 36.84 | 2 | 232.3 | 2.3 | 187.2 | 9.2 |
| 0 0 7 | 2.3974 | 37.48 | 2 | 228.2 | 2.1 | 81.2 | 1.7 |
| 2 0 4 | 2.3795 | 37.78 | 2 | 48.6 | 0.1 | 89.4 | 2.0 |
| 2 0 −5 | 2.2732 | 39.62 | 2 | 150.2 | 0.8 | 91.8 | 1.9 |
| 1 0 −7 | 2.2564 | 39.92 | 2 | 18.1 | 0.0 | 74.3 | 1.2 |
| 2 0 5 | 2.1810 | 41.37 | 2 | 177.3 | 1.0 | 92.1 | 1.8 |
| 2 2 −2 | 2.1732 | 41.52 | 2 | 51.9 | 0.1 | 76.7 | 1.2 |
| 2 −2 2 | 2.1488 | 42.01 | 2 | 84.5 | 0.2 | 73.8 | 1.1 |
| 1 2 −6 | 2.1137 | 42.75 | 2 | 67.6 | 0.1 | 101.9 | 2.1 |
| −1 2 5 | 2.1094 | 42.84 | 2 | 69.7 | 0.1 | 106.2 | 2.3 |
| 2 0 −6 | 2.0810 | 43.45 | 2 | 140.5 | 0.6 | 128.9 | 3.2 |
| 2 0 6 | 1.9961 | 45.40 | 2 | 248.8 | 1.6 | 157.6 | 4.5 |
| 2 0 −7 | 1.9055 | 47.69 | 2 | 203.1 | 1.0 | 114.0 | 2.2 |
| 0 4 −1 | 1.6378 | 56.11 | 2 | 275.3 | 1.2 | 10.5 | 0.0 |
| 1 0 −10 | 1.6330 | 56.29 | 2 | 48.4 | 0.0 | 99.5 | 1.2 |
| 4 0 0 | 1.4867 | 62.41 | 2 | 95.9 | 0.1 | 98.5 | 1.0 |
| 4 0 −3 | 1.4519 | 64.08 | 2 | 70.2 | 0.1 | 110.4 | 1.3 |
| 2 −4 1 | 1.4348 | 64.94 | 2 | 178.8 | 0.4 | 139.1 | 2.0 |
| 2 4 −1 | 1.4343 | 64.97 | 2 | 168.9 | 0.3 | 139.2 | 2.0 |
| 0 4 −7 | 1.4149 | 65.97 | 2 | 216.6 | 0.5 | 167.1 | 2.8 |
| 0 4 5 | 1.4118 | 66.13 | 2 | 222.7 | 0.6 | 165.1 | 2.7 |
| 0 0 12 | 1.3985 | 66.85 | 2 | 163.1 | 0.3 | 146.4 | 2.1 |
| 2 4 −4 | 1.3969 | 66.93 | 2 | 84.3 | 0.1 | 127.6 | 1.6 |
| −2 4 2 | 1.3959 | 66.99 | 2 | 83.5 | 0.1 | 141.2 | 1.9 |
| 4 0 4 | 1.3833 | 67.68 | 2 | 39.7 | 0.0 | 104.6 | 1.1 |
| 4 0 −5 | 1.3808 | 67.82 | 2 | 179.0 | 0.3 | 114.1 | 1.2 |

## Limits

Texture, absorption, anomalous scattering and diffuse scattering are left out. The peaks' angles have no error bar, since the learned potential's relaxed structure is too far from DFT's for their lines to be compared. No thermal factors or expansion could be calculated for S11, since too many of its interpolated phonons in the learned potential are imaginary. Ordinary hydrogen gives neutrons a large incoherent background, and the deuteride's strengths would differ.
